# Photoelasticity: Dy5Al2N3F12, polymorph S1

The nominal charges in Dy5Al2N3F12 are Dy +3, Al +3, N -3 and F -1.

The modes are from r²SCAN+rVV10, and the response to a field from r²SCAN, in our DFT code. The log of the vibrations tells of the 4f electrons.

A strain changes the refractive indices. The photoelastic tensor p is the slope of the inverse of ε∞ against the strain.

The relaxed cell was strained in each of the six ways, in both senses, with the atoms held at their fractional places. The stress in GPa, positive in tension, and the forces in eV/Å are from r²SCAN+rVV10 on a mesh of 5×4×2 k-points. ε∞ is from r²SCAN on a mesh of 3×3×2. Shears are engineering strains, and tensors are listed as xx, yy, zz, yz, xz and xy. Our DFT code returned:

```
strain xx +1%
stress 2.4643 0.9213 1.0452 -0.0002 0.0004 -0.0767
ε∞ 2.996870 2.965509 2.874228 -0.000113 -0.000243 0.053857
N1 -0.01931 0.02724 -0.05366
N2 -0.01914 0.02714 0.05370
N3 -0.02229 0.02796 0.00325
N4 -0.02221 0.02725 -0.00312
N5 -0.00160 -0.17468 0.05950
N6 -0.00235 -0.17429 -0.06011
F1 0.00293 -0.01423 0.00171
F2 -0.04638 0.10750 0.01989
F3 -0.04653 0.10715 -0.01915
F4 -0.12058 0.01416 0.04427
F5 -0.03598 -0.02689 0.01584
F6 0.02738 -0.00147 0.01154
F7 -0.12084 0.01439 -0.04381
F8 0.00281 -0.01416 -0.00162
F9 0.01451 0.00314 -0.03212
F10 0.01466 0.00296 0.03196
F11 -0.03538 0.01030 -0.00674
F12 0.02730 -0.00153 -0.01174
F13 -0.00641 -0.00967 -0.01264
F14 -0.00623 -0.00957 0.01258
F15 0.03259 -0.01087 0.02472
F16 -0.03613 -0.02655 -0.01596
F17 -0.03528 0.01020 0.00683
F18 0.03232 -0.01072 -0.02478
F19 0.03095 0.02765 0.01689
F20 0.03087 0.02772 -0.01696
F21 0.06702 -0.05173 -0.06163
F22 0.06749 -0.05210 0.06099
F23 -0.00177 0.02616 -0.00151
F24 -0.00190 0.02620 0.00151
Al1 -0.00125 0.13194 0.00840
Al2 -0.00127 0.13225 -0.00777
Al3 -0.00158 -0.06713 0.04708
Al4 -0.00214 -0.06714 -0.04742
Dy1 0.00424 0.01790 0.04123
Dy2 0.00419 0.01816 -0.04121
Dy3 0.07240 -0.00479 0.09803
Dy4 0.09083 -0.08463 -0.05437
Dy5 0.09162 -0.08440 0.05356
Dy6 0.07142 -0.00453 -0.09827
Dy7 -0.05749 0.02147 0.01743
Dy8 -0.05790 0.02149 -0.01701
Dy9 0.00818 0.03048 -0.00102
Dy10 0.00823 0.03033 0.00169

strain xx -1%
stress -2.4654 -0.8540 -0.9475 0.0001 -0.0004 0.0885
ε∞ 2.983508 2.979613 2.884237 -0.000096 -0.000215 0.052653
N1 0.01736 -0.02853 0.05150
N2 0.01716 -0.02848 -0.05153
N3 0.01971 -0.03868 -0.00163
N4 0.01962 -0.03783 0.00150
N5 0.00171 0.19045 -0.06528
N6 0.00258 0.19006 0.06591
F1 -0.00864 0.01615 0.00017
F2 0.05070 -0.10341 -0.01685
F3 0.05082 -0.10302 0.01608
F4 0.13252 -0.01422 -0.03571
F5 0.03752 0.02643 -0.01804
F6 -0.02732 0.00391 -0.00891
F7 0.13273 -0.01444 0.03517
F8 -0.00855 0.01610 -0.00022
F9 -0.01430 -0.00160 0.03250
F10 -0.01449 -0.00140 -0.03234
F11 0.02889 -0.00859 0.00464
F12 -0.02722 0.00400 0.00912
F13 0.00323 0.01333 0.01533
F14 0.00300 0.01322 -0.01527
F15 -0.02923 0.00804 -0.02502
F16 0.03774 0.02604 0.01820
F17 0.02879 -0.00850 -0.00470
F18 -0.02895 0.00790 0.02506
F19 -0.02865 -0.02838 -0.01896
F20 -0.02852 -0.02845 0.01904
F21 -0.06693 0.05403 0.05674
F22 -0.06740 0.05441 -0.05606
F23 0.00136 -0.02386 0.00442
F24 0.00144 -0.02387 -0.00441
Al1 0.00221 -0.14286 -0.00801
Al2 0.00224 -0.14323 0.00732
Al3 0.00041 0.07256 -0.05938
Al4 0.00116 0.07253 0.05975
Dy1 -0.00155 -0.02225 -0.04869
Dy2 -0.00149 -0.02254 0.04865
Dy3 -0.06820 -0.00101 -0.09650
Dy4 -0.10344 0.08368 0.05921
Dy5 -0.10429 0.08344 -0.05828
Dy6 -0.06716 -0.00130 0.09667
Dy7 0.05468 -0.02168 -0.01267
Dy8 0.05505 -0.02165 0.01222
Dy9 -0.00304 -0.03332 0.00639
Dy10 -0.00314 -0.03314 -0.00716

strain yy +1%
stress 0.9298 2.2042 0.9416 -0.0007 0.0002 0.0595
ε∞ 2.981214 2.977299 2.872850 -0.000088 -0.000221 0.053499
N1 0.03503 -0.12057 0.08442
N2 0.03451 -0.11922 -0.08538
N3 -0.00241 -0.02573 0.00651
N4 -0.00174 -0.02571 -0.00672
N5 -0.00681 -0.07329 0.03501
N6 -0.00706 -0.07275 -0.03511
F1 0.01342 0.00906 0.00907
F2 -0.00034 0.09990 0.01655
F3 -0.00014 0.10005 -0.01646
F4 -0.02542 -0.00166 0.03878
F5 0.01369 -0.02137 0.01872
F6 -0.00876 0.02989 0.00838
F7 -0.02559 -0.00128 -0.03879
F8 0.01342 0.00913 -0.00887
F9 -0.00370 0.08828 0.02345
F10 -0.00368 0.08863 -0.02340
F11 -0.04754 -0.00202 -0.04074
F12 -0.00868 0.02996 -0.00820
F13 -0.03433 0.02700 0.00913
F14 -0.03457 0.02712 -0.00909
F15 0.05402 -0.05271 -0.01896
F16 0.01344 -0.02125 -0.01866
F17 -0.04738 -0.00246 0.04099
F18 0.05414 -0.05291 0.01855
F19 0.02271 -0.00661 -0.01266
F20 0.02282 -0.00667 0.01260
F21 0.04611 -0.03104 -0.05849
F22 0.04656 -0.03153 0.05800
F23 -0.02458 0.04589 0.02183
F24 -0.02462 0.04627 -0.02209
Al1 0.00300 0.00374 -0.02330
Al2 0.00296 0.00328 0.02395
Al3 -0.01805 0.10126 0.01281
Al4 -0.01793 0.10141 -0.01197
Dy1 0.02054 -0.00855 -0.04691
Dy2 0.02058 -0.00952 0.04689
Dy3 0.04233 -0.06067 0.01667
Dy4 -0.02844 -0.03407 0.03449
Dy5 -0.02914 -0.03372 -0.03481
Dy6 0.04264 -0.06063 -0.01686
Dy7 -0.02666 0.07182 -0.03877
Dy8 -0.02653 0.07152 0.03943
Dy9 -0.02409 -0.03905 -0.01585
Dy10 -0.02373 -0.03924 0.01582

strain yy -1%
stress -0.8451 -2.1808 -0.8487 0.0009 -0.0002 -0.0611
ε∞ 2.998979 2.968082 2.885544 -0.000120 -0.000238 0.053040
N1 -0.04384 0.13608 -0.09880
N2 -0.04324 0.13455 0.09986
N3 0.00102 0.02336 -0.00589
N4 0.00029 0.02334 0.00611
N5 0.00667 0.07036 -0.03807
N6 0.00694 0.06974 0.03816
F1 -0.01381 -0.01297 -0.00724
F2 -0.00040 -0.09078 -0.01499
F3 -0.00064 -0.09094 0.01493
F4 0.01883 0.00331 -0.03153
F5 -0.01517 0.01912 -0.01863
F6 0.00872 -0.02986 -0.00580
F7 0.01897 0.00293 0.03154
F8 -0.01383 -0.01301 0.00704
F9 0.00570 -0.09024 -0.02645
F10 0.00568 -0.09062 0.02641
F11 0.04658 -0.00488 0.03900
F12 0.00862 -0.02992 0.00564
F13 0.03698 -0.02391 -0.01159
F14 0.03725 -0.02408 0.01159
F15 -0.05585 0.04916 0.02307
F16 -0.01489 0.01898 0.01858
F17 0.04647 -0.00445 -0.03928
F18 -0.05600 0.04941 -0.02270
F19 -0.02274 0.00740 0.01477
F20 -0.02287 0.00751 -0.01475
F21 -0.04427 0.02979 0.05306
F22 -0.04473 0.03027 -0.05257
F23 0.02528 -0.04315 -0.02176
F24 0.02532 -0.04354 0.02204
Al1 -0.00164 -0.00079 0.02702
Al2 -0.00161 -0.00027 -0.02777
Al3 0.01932 -0.12448 -0.01142
Al4 0.01918 -0.12454 0.01047
Dy1 -0.02028 0.00864 0.04677
Dy2 -0.02031 0.00972 -0.04676
Dy3 -0.03781 0.06353 -0.01234
Dy4 0.03306 0.03640 -0.04107
Dy5 0.03382 0.03592 0.04143
Dy6 -0.03818 0.06346 0.01252
Dy7 0.02261 -0.07100 0.04267
Dy8 0.02248 -0.07067 -0.04333
Dy9 0.03134 0.04547 0.02063
Dy10 0.03094 0.04571 -0.02063

strain zz +1%
stress 1.0365 0.9326 2.5050 0.0003 -0.0006 -0.0482
ε∞ 2.986398 2.968478 2.877353 -0.000097 -0.000236 0.052610
N1 -0.02050 0.04646 0.02158
N2 -0.02035 0.04538 -0.02088
N3 -0.00267 -0.02828 -0.01863
N4 -0.00339 -0.02760 0.01875
N5 0.00528 0.03621 -0.00832
N6 0.00601 0.03562 0.00821
F1 0.01012 -0.02818 -0.00360
F2 0.01266 0.07132 0.03196
F3 0.01233 0.07175 -0.03163
F4 -0.04238 0.02230 0.11673
F5 -0.01541 -0.02378 -0.00959
F6 0.00324 0.00729 0.07006
F7 -0.04272 0.02241 -0.11635
F8 0.01021 -0.02829 0.00309
F9 -0.00663 0.02729 0.00517
F10 -0.00678 0.02711 -0.00463
F11 -0.02998 -0.00424 -0.02369
F12 0.00293 0.00762 -0.06997
F13 -0.01178 0.02651 0.02212
F14 -0.01180 0.02636 -0.02177
F15 0.03000 -0.00041 0.01703
F16 -0.01507 -0.02416 0.00951
F17 -0.02996 -0.00398 0.02380
F18 0.03007 -0.00027 -0.01724
F19 0.00202 0.00425 0.01680
F20 0.00193 0.00433 -0.01678
F21 -0.00198 0.00690 -0.06538
F22 -0.00220 0.00707 0.06580
F23 -0.00777 0.05727 0.02458
F24 -0.00775 0.05703 -0.02375
Al1 0.01823 -0.07981 -0.04105
Al2 0.01850 -0.07986 0.03995
Al3 -0.02729 -0.04339 -0.03843
Al4 -0.02687 -0.04341 0.03811
Dy1 -0.01010 -0.01067 -0.06053
Dy2 -0.00986 -0.01019 0.06047
Dy3 -0.00555 -0.04889 0.02038
Dy4 0.02555 0.00712 0.04818
Dy5 0.02531 0.00660 -0.04776
Dy6 -0.00537 -0.04877 -0.02082
Dy7 0.01210 -0.03775 0.08835
Dy8 0.01211 -0.03722 -0.08897
Dy9 0.06309 -0.00777 0.07033
Dy10 0.06243 -0.00723 -0.07122

strain zz -1%
stress -0.9567 -0.8580 -2.5171 -0.0003 0.0007 0.0498
ε∞ 2.993689 2.976680 2.881033 -0.000111 -0.000223 0.053895
N1 0.02038 -0.05199 -0.02888
N2 0.02027 -0.05082 0.02804
N3 0.00104 0.02497 0.02028
N4 0.00180 0.02421 -0.02037
N5 -0.00563 -0.03729 0.02102
N6 -0.00639 -0.03658 -0.02095
F1 -0.00731 0.02879 0.00290
F2 -0.01584 -0.06343 -0.03143
F3 -0.01549 -0.06393 0.03114
F4 0.03156 -0.02255 -0.12182
F5 0.02002 0.02095 0.01734
F6 -0.00662 -0.00812 -0.06897
F7 0.03192 -0.02271 0.12150
F8 -0.00736 0.02886 -0.00241
F9 0.00427 -0.02640 -0.01173
F10 0.00450 -0.02624 0.01119
F11 0.02453 0.00610 0.02287
F12 -0.00628 -0.00844 0.06890
F13 0.00944 -0.02995 -0.02499
F14 0.00947 -0.02974 0.02458
F15 -0.02581 0.00159 -0.02238
F16 0.01965 0.02139 -0.01738
F17 0.02449 0.00582 -0.02293
F18 -0.02586 0.00140 0.02260
F19 0.00247 -0.00037 -0.01612
F20 0.00256 -0.00048 0.01613
F21 0.00922 -0.01218 0.06136
F22 0.00951 -0.01240 -0.06189
F23 0.00667 -0.05926 -0.02920
F24 0.00671 -0.05901 0.02828
Al1 -0.01861 0.09333 0.04067
Al2 -0.01889 0.09338 -0.03931
Al3 0.02674 0.04599 0.04624
Al4 0.02627 0.04601 -0.04583
Dy1 0.01248 0.01113 0.04933
Dy2 0.01225 0.01054 -0.04928
Dy3 0.01443 0.04730 -0.01565
Dy4 -0.02397 -0.01568 -0.05347
Dy5 -0.02377 -0.01515 0.05299
Dy6 0.01426 0.04711 0.01601
Dy7 -0.01629 0.03931 -0.09204
Dy8 -0.01630 0.03874 0.09268
Dy9 -0.06356 0.00821 -0.07076
Dy10 -0.06294 0.00762 0.07173

strain yz +2%
stress 0.0447 -0.0008 0.0200 1.6650 -0.0544 0.0012
ε∞ 2.990199 2.972580 2.879360 0.003493 -0.001492 0.053230
N1 -0.05897 0.29021 0.09069
N2 0.05414 -0.29900 0.11567
N3 0.19321 -0.00156 0.03617
N4 -0.19472 0.00060 0.03300
N5 -0.03216 0.11235 -0.04188
N6 0.03265 -0.12453 -0.03817
F1 0.01391 0.00280 -0.05592
F2 0.07400 0.02507 0.07637
F3 -0.07843 -0.01828 0.07774
F4 -0.00798 0.06565 0.02549
F5 -0.05099 0.01495 -0.04940
F6 0.02933 0.01071 -0.00732
F7 0.00211 -0.06072 0.02344
F8 -0.00897 -0.00874 -0.05735
F9 0.02962 0.07113 0.07918
F10 -0.03028 -0.07419 0.08401
F11 -0.00424 -0.07464 -0.02058
F12 -0.03240 -0.01251 -0.00513
F13 -0.05829 0.02567 0.05188
F14 0.05837 -0.03119 0.05920
F15 0.01256 -0.03603 -0.00070
F16 0.05113 -0.01712 -0.05033
F17 0.00561 0.07774 -0.02222
F18 -0.01365 0.04289 -0.00489
F19 0.01773 -0.00439 -0.01640
F20 -0.01503 0.01224 -0.02285
F21 0.07099 -0.07748 0.05393
F22 -0.06025 0.07129 0.05551
F23 0.00986 0.07977 0.13948
F24 -0.00979 -0.08437 0.14683
Al1 -0.03534 -0.09308 -0.18395
Al2 0.03365 0.12158 -0.19245
Al3 0.04481 0.01468 -0.10608
Al4 -0.04400 -0.01841 -0.10908
Dy1 -0.03978 -0.22969 -0.02547
Dy2 0.03895 0.22740 -0.02504
Dy3 0.10302 -0.00046 -0.04477
Dy4 -0.15242 0.06433 0.09222
Dy5 0.16223 -0.07969 0.08419
Dy6 -0.10684 -0.00104 -0.06293
Dy7 -0.00761 -0.03895 -0.07775
Dy8 0.00460 0.04665 -0.08165
Dy9 0.08302 -0.03637 -0.00632
Dy10 -0.08339 0.04480 -0.01637

strain yz -2%
stress 0.0453 0.0024 0.0188 -1.6651 0.0545 0.0008
ε∞ 2.990243 2.972537 2.879347 -0.003702 0.001033 0.053213
N1 0.05335 -0.29687 -0.11764
N2 -0.05963 0.29237 -0.08859
N3 -0.19442 0.00067 -0.03175
N4 0.19348 -0.00156 -0.03744
N5 0.03118 -0.12396 0.03697
N6 -0.03371 0.11299 0.04297
F1 -0.00891 -0.00916 0.05724
F2 -0.07806 -0.01818 -0.07712
F3 0.07435 0.02507 -0.07692
F4 0.00198 -0.06052 -0.02313
F5 0.05099 -0.01728 0.04954
F6 -0.03223 -0.01266 0.00579
F7 -0.00814 0.06581 -0.02569
F8 0.01390 0.00231 0.05589
F9 -0.03066 -0.07443 -0.08420
F10 0.02926 0.07085 -0.07896
F11 0.00591 0.07734 0.02262
F12 0.02946 0.01053 0.00672
F13 0.05822 -0.03127 -0.05953
F14 -0.05836 0.02556 -0.05152
F15 -0.01388 0.04358 0.00547
F16 -0.05118 0.01484 0.05018
F17 -0.00398 -0.07494 0.02015
F18 0.01233 -0.03539 0.00019
F19 -0.01501 0.01242 0.02324
F20 0.01770 -0.00421 0.01601
F21 -0.06117 0.07214 -0.05476
F22 0.07009 -0.07665 -0.05475
F23 -0.00998 -0.08389 -0.14710
F24 0.00969 0.08014 -0.13915
Al1 0.03583 0.12022 0.19226
Al2 -0.03317 -0.09444 0.18410
Al3 -0.04423 -0.02004 0.10890
Al4 0.04452 0.01291 0.10606
Dy1 0.03892 0.22769 0.02557
Dy2 -0.03979 -0.22945 0.02493
Dy3 -0.10671 -0.00114 0.06335
Dy4 0.16174 -0.07934 -0.08543
Dy5 -0.15286 0.06506 -0.09111
Dy6 0.10303 -0.00034 0.04436
Dy7 0.00525 0.04523 0.08302
Dy8 -0.00700 -0.04031 0.07648
Dy9 -0.08226 0.04474 0.01789
Dy10 0.08414 -0.03639 0.00492

strain xz +2%
stress 0.0252 0.0349 0.0075 -0.0543 1.7762 0.0011
ε∞ 2.990250 2.972589 2.879264 -0.001243 0.003916 0.053162
N1 0.00563 -0.03129 -0.03318
N2 -0.00268 0.03268 -0.04265
N3 -0.02255 0.20346 -0.01575
N4 0.02500 -0.21052 -0.01999
N5 0.14790 -0.03856 0.01660
N6 -0.15100 0.04398 0.00911
F1 0.02759 -0.01327 0.03858
F2 0.01591 0.11317 0.04507
F3 -0.01653 -0.11615 0.04777
F4 0.01689 -0.02087 -0.00617
F5 0.03284 -0.07991 -0.04510
F6 0.01289 0.03128 -0.02067
F7 -0.02651 0.02070 -0.00813
F8 -0.02565 0.01630 0.03956
F9 -0.01403 0.02165 -0.02898
F10 0.00992 -0.01551 -0.03239
F11 -0.02157 0.02026 -0.02504
F12 -0.01370 -0.02899 -0.02785
F13 -0.04522 -0.04271 -0.00304
F14 0.03595 0.04158 -0.01085
F15 0.05027 -0.01550 0.02501
F16 -0.02813 0.07663 -0.05145
F17 0.01838 -0.01790 -0.02096
F18 -0.04611 0.01271 0.02835
F19 0.01231 0.00226 -0.02085
F20 -0.00695 0.00202 -0.01507
F21 -0.06158 0.03651 -0.05407
F22 0.06819 -0.04372 -0.05646
F23 0.03046 -0.00985 -0.02274
F24 -0.03341 0.01122 -0.02915
Al1 0.00140 -0.08241 0.03668
Al2 0.00387 0.07931 0.03649
Al3 0.11958 0.05244 -0.03116
Al4 -0.12149 -0.04970 -0.02210
Dy1 -0.02763 -0.02950 -0.01779
Dy2 0.03273 0.02788 -0.00026
Dy3 0.16492 0.01921 0.01935
Dy4 -0.15261 -0.11543 -0.04934
Dy5 0.16893 0.12137 -0.04698
Dy6 -0.17081 -0.02659 0.01356
Dy7 0.08476 0.02394 0.03523
Dy8 -0.09338 -0.00704 0.04030
Dy9 -0.01855 0.03083 0.15708
Dy10 0.01375 -0.04592 0.16938

strain xz -2%
stress 0.0235 0.0340 0.0103 0.0543 -1.7764 0.0009
ε∞ 2.990484 2.972643 2.879376 0.001041 -0.004367 0.053313
N1 -0.00257 0.03196 0.04243
N2 0.00562 -0.03202 0.03342
N3 0.02439 -0.20999 0.01855
N4 -0.02292 0.20386 0.01712
N5 -0.14925 0.04235 -0.00759
N6 0.14939 -0.04005 -0.01808
F1 -0.02569 0.01647 -0.03936
F2 -0.01782 -0.11561 -0.04857
F3 0.01481 0.11363 -0.04441
F4 -0.02726 0.02070 0.00777
F5 -0.02786 0.07627 0.05241
F6 -0.01343 -0.02920 0.02722
F7 0.01620 -0.02085 0.00648
F8 0.02760 -0.01305 -0.03870
F9 0.01021 -0.01571 0.03191
F10 -0.01368 0.02144 0.02948
F11 0.01836 -0.01762 0.02093
F12 0.01310 0.03110 0.02124
F13 0.03613 0.04158 0.01071
F14 -0.04510 -0.04274 0.00322
F15 -0.04617 0.01244 -0.02813
F16 0.03288 -0.08012 0.04420
F17 -0.02156 0.02047 0.02507
F18 0.05025 -0.01575 -0.02525
F19 -0.00677 0.00197 0.01506
F20 0.01253 0.00218 0.02089
F21 0.06926 -0.04472 0.05574
F22 -0.06050 0.03547 0.05470
F23 -0.03352 0.01109 0.02915
F24 0.03039 -0.01000 0.02273
Al1 0.00233 0.08111 -0.03557
Al2 -0.00026 -0.08055 -0.03773
Al3 -0.12049 -0.04991 0.02292
Al4 0.12036 0.05229 0.03042
Dy1 0.03267 0.02777 0.00111
Dy2 -0.02754 -0.02971 0.01694
Dy3 -0.17039 -0.02640 -0.01232
Dy4 0.17016 0.12063 0.04632
Dy5 -0.15130 -0.11626 0.04984
Dy6 0.16513 0.01963 -0.02042
Dy7 -0.09415 -0.00615 -0.04067
Dy8 0.08412 0.02479 -0.03461
Dy9 0.01219 -0.04472 -0.17055
Dy10 -0.01990 0.03195 -0.15607

strain xy +2%
stress -0.1613 0.1275 -0.0538 0.0002 0.0001 1.8282
ε∞ 2.991364 2.972379 2.878849 -0.000108 -0.000244 0.057066
N1 0.02482 0.11315 -0.05785
N2 0.02529 0.11167 0.05868
N3 0.11251 -0.02238 0.18977
N4 0.11083 -0.02084 -0.19006
N5 -0.46424 0.00175 -0.05460
N6 -0.46331 0.00092 0.05613
F1 -0.04424 0.01558 0.00532
F2 0.14524 -0.01045 0.06983
F3 0.14469 -0.00982 -0.07027
F4 0.01342 -0.02552 -0.02677
F5 -0.03541 0.01994 -0.08077
F6 0.00701 0.00613 0.02561
F7 0.01363 -0.02594 0.02676
F8 -0.04422 0.01553 -0.00544
F9 -0.01179 -0.02435 0.02275
F10 -0.01207 -0.02444 -0.02237
F11 0.01446 -0.05643 0.00622
F12 0.00683 0.00629 -0.02555
F13 -0.01856 -0.07988 -0.03058
F14 -0.01836 -0.08025 0.03061
F15 -0.01080 0.07591 0.00885
F16 -0.03472 0.01923 0.08098
F17 0.01437 -0.05606 -0.00648
F18 -0.01069 0.07605 -0.00866
F19 0.02152 0.04642 0.01749
F20 0.02142 0.04651 -0.01742
F21 -0.08954 0.09206 0.08584
F22 -0.09040 0.09284 -0.08469
F23 0.06145 -0.05579 -0.01670
F24 0.06157 -0.05620 0.01691
Al1 0.35326 -0.01168 -0.08930
Al2 0.35378 -0.01192 0.08707
Al3 -0.16159 -0.02927 0.05229
Al4 -0.16147 -0.02896 -0.05211
Dy1 0.03317 0.09075 -0.03261
Dy2 0.03333 0.09140 0.03273
Dy3 0.06133 0.02702 0.00075
Dy4 -0.13881 -0.03317 -0.10344
Dy5 -0.13841 -0.03428 0.10435
Dy6 0.06162 0.02712 -0.00116
Dy7 0.01126 -0.07761 0.05404
Dy8 0.01139 -0.07719 -0.05487
Dy9 0.11556 -0.06224 0.08773
Dy10 0.11484 -0.06158 -0.08902

strain xy -2%
stress 0.1688 -0.1143 0.1423 -0.0002 -0.0001 -1.8276
ε∞ 2.989298 2.972727 2.879506 -0.000101 -0.000215 0.049552
N1 -0.03435 -0.11977 0.05635
N2 -0.03477 -0.11836 -0.05722
N3 -0.11279 0.02201 -0.18938
N4 -0.11136 0.02057 0.18971
N5 0.46373 0.02746 0.04766
N6 0.46290 0.02822 -0.04914
F1 0.03870 -0.01405 -0.00466
F2 -0.14338 0.01195 -0.06742
F3 -0.14295 0.01134 0.06790
F4 -0.02168 0.02748 0.03324
F5 0.02760 -0.01818 0.07372
F6 -0.00567 -0.00384 -0.02541
F7 -0.02191 0.02789 -0.03318
F8 0.03865 -0.01398 0.00484
F9 0.01585 0.02472 -0.01820
F10 0.01604 0.02489 0.01780
F11 -0.01393 0.05967 -0.00489
F12 -0.00552 -0.00400 0.02533
F13 0.02775 0.08874 0.03388
F14 0.02755 0.08913 -0.03388
F15 0.00979 -0.08070 -0.01202
F16 0.02709 -0.01761 -0.07386
F17 -0.01386 0.05928 0.00516
F18 0.00971 -0.08083 0.01178
F19 -0.02759 -0.05407 -0.02068
F20 -0.02750 -0.05419 0.02057
F21 0.08008 -0.08604 -0.08488
F22 0.08085 -0.08675 0.08389
F23 -0.05810 0.05329 0.01914
F24 -0.05828 0.05372 -0.01935
Al1 -0.35093 -0.01473 0.08685
Al2 -0.35132 -0.01452 -0.08472
Al3 0.15929 0.03362 -0.06394
Al4 0.15929 0.03324 0.06374
Dy1 -0.03238 -0.10141 0.02206
Dy2 -0.03250 -0.10208 -0.02228
Dy3 -0.06301 -0.02898 0.00158
Dy4 0.14949 0.03034 0.10734
Dy5 0.14909 0.03145 -0.10831
Dy6 -0.06319 -0.02905 -0.00120
Dy7 -0.00833 0.06844 -0.05194
Dy8 -0.00850 0.06803 0.05262
Dy9 -0.10016 0.07416 -0.08198
Dy10 -0.09948 0.07359 0.08331
```

For the strain xx, ε∞ xx has the slope (2.996870 − 2.983508)/0.02 = 0.6681. The slope of the inverse is −ε∞⁻¹ (slope) ε∞⁻¹. Here and for the indices, ε∞ is the unstrained one of the permittivity's run, from a mesh of 3×3×2, whose xx, yy, zz, yz, xz and xy are 2.9961, 2.9754, 2.8806, 0.0001, -0.0001, 0.0547. With the light's pairs xx, yy, zz, yz, xz and xy as rows and the strains as columns, and averaged over the symmetry, p with the atoms held is:

```
-0.074   0.099   0.040   0.000   0.000  -0.005
 0.080  -0.052   0.046   0.000   0.000   0.002
 0.060   0.076   0.022   0.000   0.000   0.002
 0.000   0.000   0.000  -0.021   0.007   0.000
 0.000   0.000   0.000   0.008  -0.024   0.000
-0.007  -0.003   0.006   0.000   0.000  -0.021
```

The strain's forces shift the atoms by the inverse of the force constants times those forces, and the Raman tensors turn the shifts into a further change of ε∞, 4π/V times their product. That adds:

```
 0.073   0.086   0.080   0.000   0.000   0.005
 0.055   0.048   0.072   0.000   0.000  -0.021
 0.084   0.111   0.113   0.000   0.000  -0.026
 0.000   0.000   0.000   0.031  -0.016   0.000
 0.000   0.000   0.000  -0.026   0.037   0.000
-0.019  -0.021  -0.031   0.000   0.000  -0.004
```

So the whole tensor is:

```
-0.001   0.185   0.120   0.000   0.000   0.000
 0.135  -0.004   0.118   0.000   0.000  -0.019
 0.145   0.188   0.135   0.000   0.000  -0.024
 0.000   0.000   0.000   0.010  -0.008   0.000
 0.000   0.000   0.000  -0.018   0.013   0.000
-0.026  -0.024  -0.026   0.000   0.000  -0.025
```

The strain yy was repeated from a mesh of 5×4×2, which returned these values of ε∞ for its two senses:

```
2.986624 2.978654 2.873108 0.000021 -0.000147 0.054558
3.004273 2.969489 2.885810 -0.000008 -0.000163 0.054133
```

Its largest entry is p₃₂ = 0.188. The entries with the atoms held miss the crystal's symmetry by up to 0.0005, the tests of the frequencies move the ions' part by up to 0.0004, and the Raman tensors' error by up to 0.0080. That repeat moves its column by up to 0.0007. In quadrature, and rounded up, that is ±0.009. The cutoff and the size of the strains weren't tested.

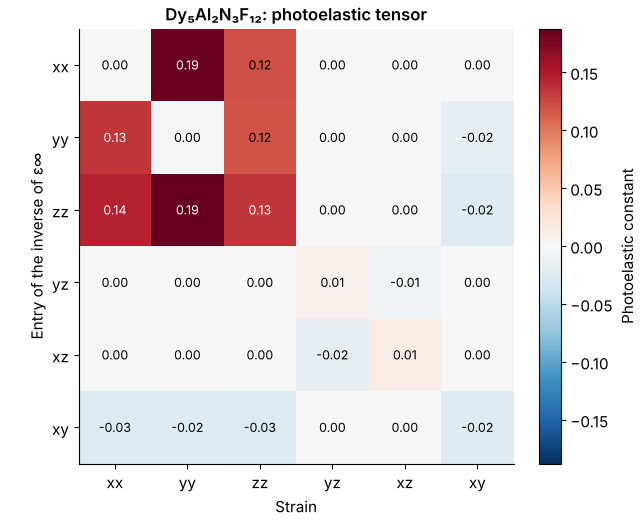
The photoelastic constants of polymorph S1 of Dy5Al2N3F12, with the atoms free: the change of each entry of the inverse of ε∞ for each strain.

The same stresses and forces give the elastic constants in GPa, with the atoms free:

```
172.6   58.0   70.7    0.1   -0.1    2.8
 58.0  123.0   47.9    0.0   -0.1   22.9
 70.7   47.9  167.0   -0.2    0.2   12.6
  0.1    0.0   -0.2   22.8   21.5   -0.1
 -0.1   -0.1    0.2   21.5   27.9    0.1
  2.8   22.9   12.6   -0.1    0.1   41.5
```

Their inverse gives the strains for a pressure of 1 GPa as -0.2203, -0.6626, -0.3523, -0.0021, 0.0004, 0.4876%. Through p, ε∞ then changes by 0.01472, 0.00685 and 0.01789 along x, y and z, and over 2n that is 0.00425, 0.00199 and 0.00527 in the index for each GPa.

Sound bends light in proportion to n⁶p²/ρv³. The density ρ is 6512 kg/m³, and the speed v of a compression along each axis, taken as √(C/ρ) with that axis's own constant, is 5148, 4347 and 5065 m/s. With the light's polarisation as rows and the sound's direction as columns, the figures in 10⁻¹⁵ s³/kg are:

```
0.00  1.72  0.46
0.54  0.00  0.43
0.56  1.58  0.51
```

That leaves out the coupling to shear waves along an axis of low symmetry.

The error bars are numerical, and rounded up. They leave out the functional's own error, which is usually the larger, and all effects of temperature.

These are this log's own runs. The modes and the unstrained crystal's tensors are from those of the earlier logs, whose wall times name their builds.

```
Our DFT code, r²SCAN+rVV10, the stress and forces of a strained cell: 44 atoms (Cc at rest), 5×4×2 k-points, 500 eV, 15 s (median of 12 runs) on one NVIDIA H100 GPU
Our DFT code, r²SCAN, ε∞ of a strained cell: 44 atoms (Cc at rest), 3×3×2 k-points, 500 eV, 55 s (median of 12 runs) on one NVIDIA H100 GPU
Our DFT code, r²SCAN, ε∞ of a strained cell, from a finer mesh: 44 atoms (Cc at rest), 5×4×2 k-points, 500 eV, 122 s (median of 2 runs) on one NVIDIA H100 GPU
```
